# Field gradients at the nuclei: Nb5Ag3Cl28, polymorph S2

The nominal charges in Nb5Ag3Cl28 are Nb +5, Ag +1 and Cl -1.

A nucleus with a spin above 1/2 isn't spherical, so its energy depends on its direction in the gradient of the electric field at its site. That gradient is a traceless tensor, zero at a cubic site, and comes mostly from the atom's own p and d electrons close to the nucleus. It is therefore a sensitive mark of how a site is bonded. Its principal values are ordered so that |Vxx| ≤ |Vyy| ≤ |Vzz|, and it is described by Vzz and the asymmetry η = |Vxx − Vyy|/|Vzz|. The sign of Vzz means little where η is near 1.

VASP finds the tensor from the all-electron density that the PAW method rebuilds inside each atom. The structures are held as they were relaxed in r²SCAN+rVV10, and the dispersion term, which hardly touches the density, is left out here. Each run is made in r²SCAN and again in LAK, a meta-GGA of another design, and the difference is the error bar. Each functional has its own zero of total energy, so the two energies can't be compared. The bar shows how far a value hangs on the functional, and leaves out the error of the structure, vibrations and spin–orbit coupling. Like atoms' values are averaged. A gradient under 0.005×10²¹ V/m² is within the numerical noise, and gets no η or coupling.

The coupling C_Q = eQVzz/h sets the levels of H = h C_Q [3Iz² − I(I + 1) + η(Ix² − Iy²)]/(4I(2I − 1)), whose transitions in no magnetic field are the lines of quadrupole resonance. Nuclear constants, which are inputs: ³⁵Cl, spin 3/2, Q = -81.7 mb; ⁹³Nb, spin 9/2, Q = -320 mb. The usual NMR nuclei of Ag have no quadrupole moment, so their gradients split no NMR line.

Polymorph S2 has the space group P1 and 36 atoms in its cell.

For reference, NbCl5 and AgCl are relaxed in the same way and put through the same calculation. They made up the lowest mixture of competing phases at 0 K in the learned potential of the structure search. DFT may favour another mixture, so a sample that split could hold other phases, with other spectra.

## Nb5Ag3Cl28, polymorph S2

Within 0.02 Å its space group is P1, and its cell of 36 atoms has these vectors in Å, which fix x, y and z: a₁ = (6.3159, -0.0151, 0.0022); a₂ = (-3.0131, 10.8041, 0.0533); a₃ = (-0.0234, -0.0158, 13.4723). Each atom's number in VASP's tables for this cell (a supercell has its own), its site and its fractional coordinates are:

```
  1 Cl1   0.50796 0.80255 0.70713
  2 Cl2   0.87363 0.09475 0.32333
  3 Cl3   0.31210 0.93660 0.39157
  4 Cl4   0.67438 0.06111 0.57588
  5 Cl5   0.72247 0.07800 0.07302
  6 Cl6   0.24666 0.91341 0.90941
  7 Cl7   0.27138 0.24136 0.49763
  8 Cl8   0.87547 0.36885 0.42452
  9 Cl9   0.77836 0.35877 0.92058
 10 Cl10  0.41038 0.25355 0.74676
 11 Cl11  0.15475 0.95505 0.62536
 12 Cl12  0.16317 0.67714 0.53399
 13 Cl13  0.12287 0.62557 0.04331
 14 Cl14  0.52728 0.76997 0.21706
 15 Cl15  0.26578 0.18332 0.01205
 16 Cl16  0.89964 0.07317 0.83790
 17 Cl17  0.72331 0.80628 0.96555
 18 Cl18  0.09518 0.92750 0.14699
 19 Cl19  0.69860 0.79583 0.46875
 20 Cl20  0.98875 0.61996 0.79065
 21 Cl21  0.51614 0.49797 0.10968
 22 Cl22  0.99862 0.63823 0.28184
 23 Cl23  0.39819 0.23142 0.25853
 24 Cl24  0.01181 0.36633 0.18809
 25 Cl25  0.45822 0.53192 0.84605
 26 Cl26  0.95073 0.34679 0.68444
 27 Cl27  0.60614 0.51349 0.61091
 28 Cl28  0.38466 0.50149 0.34955
 29 Nb1   0.70596 0.43815 0.75695
 30 Nb2   0.12381 0.27771 0.35180
 31 Nb3   0.27141 0.58819 0.19091
 32 Nb4   0.97721 0.99419 0.00162
 33 Nb5   0.42356 0.86633 0.53691
 34 Ag1   0.17789 0.37305 0.94322
 35 Ag2   0.90747 0.82938 0.76034
 36 Ag3   0.50069 0.04500 0.77196
```

| Site | Atoms in the cell | Neighbours (within 1.2 times either atom's nearest, as they are or scaled by covalent radii, with no atom but hydrogen between; a cation among anions lists only those) |
| --- | --- | --- |
| Cl1 | 1 | 1 Nb at 2.50 Å; 2 Ag at 2.56–2.87 Å |
| Cl2 | 1 | 1 Nb at 2.26 Å |
| Cl3 | 1 | 1 Nb at 2.29 Å |
| Cl4 | 1 | 1 Nb at 2.39 Å; 1 Ag at 2.85 Å |
| Cl5 | 1 | 1 Nb at 2.29 Å |
| Cl6 | 1 | 1 Nb at 2.47 Å; 2 Ag at 2.62–2.90 Å |
| Cl7 | 1 | 1 Nb at 2.26 Å |
| Cl8 | 1 | 1 Nb at 2.31 Å |
| Cl9 | 1 | 1 Nb at 2.46 Å; 1 Ag at 2.50 Å |
| Cl10 | 1 | 1 Nb at 2.39 Å; 1 Ag at 2.57 Å |
| Cl11 | 1 | 1 Nb at 2.49 Å; 1 Ag at 2.55 Å; 1 Ag at 2.92 Å |
| Cl12 | 1 | 1 Nb at 2.31 Å |
| Cl13 | 1 | 1 Nb at 2.28 Å |
| Cl14 | 1 | 1 Nb at 2.26 Å |
| Cl15 | 1 | 1 Nb at 2.40 Å; 1 Ag at 2.51 Å |
| Cl16 | 1 | 1 Nb at 2.47 Å; 2 Ag at 2.61–2.94 Å |
| Cl17 | 1 | 1 Nb at 2.33 Å; 1 Ag at 2.98 Å |
| Cl18 | 1 | 1 Nb at 2.29 Å |
| Cl19 | 1 | 1 Nb at 2.29 Å |
| Cl20 | 1 | 1 Nb at 2.36 Å; 1 Ag at 2.57 Å |
| Cl21 | 1 | 1 Nb at 2.34 Å |
| Cl22 | 1 | 1 Nb at 2.31 Å |
| Cl23 | 1 | 1 Nb at 2.31 Å |
| Cl24 | 1 | 2 Nb at 2.58–2.59 Å |
| Cl25 | 1 | 1 Nb at 2.43 Å; 1 Ag at 2.51 Å |
| Cl26 | 1 | 1 Nb at 2.29 Å |
| Cl27 | 1 | 1 Nb at 2.29 Å |
| Cl28 | 1 | 2 Nb at 2.53–2.60 Å |
| Nb1 | 1 | 6 Cl at 2.29–2.46 Å |
| Nb2 | 1 | 6 Cl at 2.26–2.60 Å |
| Nb3 | 1 | 6 Cl at 2.26–2.58 Å |
| Nb4 | 1 | 6 Cl at 2.29–2.47 Å |
| Nb5 | 1 | 6 Cl at 2.29–2.50 Å |
| Ag1 | 1 | 3 Cl at 2.50–2.51 Å |
| Ag2 | 1 | 6 Cl at 2.55–2.98 Å |
| Ag3 | 1 | 6 Cl at 2.57–2.92 Å |

The main run is in r²SCAN, on a 4×2×2 mesh of k-points. Its settings, its last cycles and its gradients are:

```
ENCUT = 600
LASPH = True
EDIFF = 7.2e-06
ISMEAR = 0
SIGMA = 0.03
METAGGA = R2SCAN
LEFG = True

       N       E                     dE             d eps       ncg     rms          rms(c)
DAV:   9    -0.406456730040E+03    0.18629E-04   -0.11435E-04  5736   0.315E-02    0.148E-01
DAV:  10    -0.406456712351E+03    0.17689E-04   -0.52621E-05  5856   0.262E-02    0.666E-02
DAV:  11    -0.406456713364E+03   -0.10137E-05   -0.23612E-05  3736   0.193E-02
   1 F= -.40645671E+03 E0= -.40645671E+03  d E =-.520182E-81

Electric field gradients (V/A^2)
---------------------------------------------------------------------
 ion       V_xx      V_yy      V_zz      V_xy      V_xz      V_yz
---------------------------------------------------------------------
   1      13.842   -56.796    42.954   -22.210    55.162   -22.908
   2     -28.735    48.874   -20.139    39.294    18.101    -4.510
   3     -22.983   -23.156    46.138   -10.591    28.162   -20.729
   4     -31.560    46.229   -14.669    50.646    -2.283    13.188
   5      24.747   -17.732    -7.015   -20.187   -34.060    16.571
   6      32.700   -37.149     4.449   -17.672   -58.603     1.866
   7     -30.799    -1.693    32.492     3.804    43.900   -29.373
   8      33.821   -32.079    -1.743   -13.797   -45.572    14.168
   9      33.829   -62.760    28.931    -6.882    50.260   -44.450
  10     -12.425    78.076   -65.651    21.498    10.038     4.390
  11      32.004   -37.777     5.773   -20.740   -64.896    -1.406
  12     -14.246    46.048   -31.803    34.770     4.461    22.503
  13     -36.387     2.890    33.497    -1.925    45.037   -27.424
  14     -26.290    45.558   -19.268    36.997    16.482    -5.914
  15     -21.640    82.761   -61.122    19.822    21.095    -7.322
  16       2.733   -39.833    37.100   -16.012    59.351   -27.274
  17     -20.317    36.875   -16.558    46.563     0.013     5.984
  18     -23.665   -16.800    40.465   -10.493    25.461   -24.218
  19      26.127   -25.854    -0.272   -29.156   -31.962    14.709
  20     -13.936    77.036   -63.100    21.289    17.881    -2.766
  21      33.034   -33.699     0.665   -14.409   -37.562    21.986
  22      25.003   -11.918   -13.085   -32.810   -29.994    20.605
  23      33.738   -15.376   -18.362   -35.467   -31.515    22.589
  24     -67.556    50.396    17.159    42.155    62.018   -40.011
  25      28.414    -3.917   -24.497    -8.084   -74.862    -8.660
  26      21.501   -14.062    -7.439   -20.371   -33.003    18.846
  27     -25.271   -11.922    37.193    -2.453    27.947   -25.696
  28     -62.143    46.730    15.413    38.885    64.555   -45.106
  29      -7.890     5.797     2.093    13.130     3.670    -0.737
  30     -58.679    49.271     9.408    37.549    50.580   -39.597
  31     -47.808    46.302     1.506    30.457    43.540   -33.058
  32      -5.317    -5.721    11.039    -3.435    -5.779    -3.694
  33      -0.045   -27.893    27.938   -23.222    -3.671    -0.433
  34     -50.514   -12.541    63.055    -9.369    -5.844    61.731
  35     -24.195     4.783    19.412    -5.113    -4.114    29.667
  36      -7.345    -3.518    10.863     5.259    -2.028    19.003
```

For an error bar it is repeated in LAK, on a 4×2×2 mesh of k-points. Its settings, its last cycles and its gradients are:

```
ENCUT = 600
LASPH = True
EDIFF = 7.2e-06
ISMEAR = 0
SIGMA = 0.03
METAGGA = LAK
LEFG = True

       N       E                     dE             d eps       ncg     rms          rms(c)
DAV:   9     0.124324956272E+03    0.24678E-04   -0.25796E-04  6552   0.542E-02    0.455E-02
DAV:  10     0.124324972653E+03    0.16381E-04   -0.50651E-05  5248   0.568E-02    0.185E-02
DAV:  11     0.124324971120E+03   -0.15328E-05   -0.25148E-05  3504   0.188E-02
   1 F= 0.12432497E+03 E0= 0.12432497E+03  d E =-.714750E-18

Electric field gradients (V/A^2)
---------------------------------------------------------------------
 ion       V_xx      V_yy      V_zz      V_xy      V_xz      V_yz
---------------------------------------------------------------------
   1       9.062   -54.651    45.589   -21.754    51.522   -24.871
   2     -28.676    51.865   -23.189    41.801    18.266    -2.919
   3     -23.392   -24.368    47.760   -10.814    30.262   -23.080
   4     -30.001    49.140   -19.139    50.935     0.062    13.115
   5      26.502   -18.383    -8.120   -22.351   -36.440    17.134
   6      33.799   -34.960     1.161   -20.631   -56.860     4.001
   7     -30.538    -5.214    35.752     2.625    46.209   -30.132
   8      35.538   -32.551    -2.986   -15.717   -46.976    15.271
   9      25.197   -57.866    32.669    -8.022    48.014   -43.547
  10     -11.253    73.452   -62.199    26.655     9.564     5.042
  11      32.907   -35.043     2.136   -23.484   -62.453     1.354
  12     -14.292    48.683   -34.391    36.908     4.415    21.494
  13     -34.944    -1.593    36.537    -2.200    47.191   -29.100
  14     -26.333    48.599   -22.266    39.772    16.793    -4.424
  15     -19.563    78.681   -59.118    24.480    18.878    -4.358
  16      -1.131   -38.531    39.662   -16.135    55.448   -29.524
  17     -19.451    40.276   -20.825    47.784     1.956     6.688
  18     -23.670   -18.987    42.657   -10.987    27.765   -26.206
  19      28.652   -26.542    -2.109   -30.602   -34.276    15.061
  20     -13.330    72.605   -59.274    26.741    17.310    -0.637
  21      34.460   -33.460    -1.001   -16.796   -40.224    21.340
  22      27.289   -13.659   -13.631   -33.599   -32.574    21.300
  23      35.705   -16.842   -18.864   -36.077   -33.952    22.945
  24     -63.929    48.369    15.560    40.478    59.822   -38.013
  25      29.323    -5.986   -23.337   -11.903   -70.777    -3.483
  26      23.357   -14.715    -8.642   -22.735   -35.025    19.656
  27     -25.817   -13.781    39.598    -3.511    29.787   -27.756
  28     -59.254    43.768    15.485    36.994    62.618   -43.418
  29      -7.555     5.469     2.086    12.034     4.170    -1.115
  30     -57.971    48.241     9.730    37.888    51.381   -37.984
  31     -47.110    45.635     1.475    31.209    43.635   -31.613
  32      -5.007    -5.750    10.757    -4.176    -5.240    -3.868
  33       0.709   -27.417    26.708   -22.777    -3.403    -0.967
  34     -56.971   -14.288    71.258   -10.459    -6.354    70.275
  35     -27.275     4.563    22.712    -5.290    -4.702    34.519
  36      -8.333    -4.365    12.698     6.477    -2.478    22.297
```

At Nb2, atom 30 of the table, the tensor's principal values are 29.39, 74.00 and -103.40 V/Å². As 1 V/Å² is 10²⁰ V/m², Vzz = -10.340×10²¹ V/m², and η = |2.939 − (7.400)|/10.340 = 0.43. Its coupling is C_Q = eQVzz/h = 0.02418 × (-320) × (-10.340) = 80.005 MHz.

| Site | Atoms | Vzz (10²¹ V/m²) | η |
| --- | --- | --- | --- |
| Cl1 | 1 | +9.220 ± 0.271 | 0.39 ± 0.01 |
| Cl2 | 1 | +6.539 ± 0.447 | 0.68 ± 0.07 |
| Cl3 | 1 | +6.239 ± 0.363 | 0.11 ± 0.03 |
| Cl4 | 1 | +7.254 ± 0.300 | 0.60 ± 0.12 |
| Cl5 | 1 | +5.563 ± 0.400 | 0.11 ± 0.02 |
| Cl6 | 1 | +8.079 ± 0.102 | 0.23 ± <0.01 |
| Cl7 | 1 | +6.433 ± 0.429 | 0.83 ± 0.09 |
| Cl8 | 1 | +6.869 ± 0.283 | 0.12 ± 0.01 |
| Cl9 | 1 | +9.038 ± 0.327 | 0.82 ± 0.06 |
| Cl10 | 1 | +8.321 ± 0.167 | 0.62 ± 0.05 |
| Cl11 | 1 | +8.696 ± 0.197 | 0.34 ± 0.01 |
| Cl12 | 1 | +6.698 ± 0.311 | 0.18 ± 0.01 |
| Cl13 | 1 | +6.598 ± 0.431 | 0.83 ± 0.10 |
| Cl14 | 1 | +6.121 ± 0.464 | 0.68 ± 0.07 |
| Cl15 | 1 | +8.648 ± 0.204 | 0.66 ± 0.05 |
| Cl16 | 1 | +8.935 ± 0.211 | 0.10 ± 0.02 |
| Cl17 | 1 | +6.326 ± 0.402 | 0.47 ± 0.11 |
| Cl18 | 1 | +5.855 ± 0.407 | 0.13 ± 0.04 |
| Cl19 | 1 | +5.980 ± 0.379 | 0.30 ± 0.04 |
| Cl20 | 1 | +8.178 ± 0.141 | 0.70 ± 0.06 |
| Cl21 | 1 | +6.380 ± 0.351 | 0.40 ± 0.09 |
| Cl22 | 1 | +6.180 ± 0.349 | 0.08 ± 0.01 |
| Cl23 | 1 | +6.921 ± 0.305 | 0.14 ± 0.01 |
| Cl24 | 1 | -11.895 ± 0.507 | 0.30 ± 0.01 |
| Cl25 | 1 | +8.139 ± 0.216 | 0.95 ± 0.08 |
| Cl26 | 1 | +5.409 ± 0.397 | 0.18 ± 0.02 |
| Cl27 | 1 | +5.693 ± 0.411 | 0.35 ± 0.04 |
| Cl28 | 1 | -11.802 ± 0.466 | 0.34 ± <0.01 |
| Nb1 | 1 | -1.652 ± 0.082 | 0.68 ± 0.06 |
| Nb2 | 1 | -10.340 ± 0.013 | 0.43 ± 0.04 |
| Nb3 | 1 | -8.718 ± 0.038 | 0.48 ± 0.03 |
| Nb4 | 1 | +1.322 ± 0.051 | 0.66 ± 0.13 |
| Nb5 | 1 | -4.111 ± 0.090 | 0.39 ± 0.03 |
| Ag1 | 1 | +9.827 ± 1.316 | 0.12 ± <0.01 |
| Ag2 | 1 | +4.326 ± 0.670 | 0.16 ± 0.03 |
| Ag3 | 1 | +2.405 ± 0.407 | 0.60 ± 0.03 |

| Site | Nucleus | C_Q (MHz) | Lines with no applied or hyperfine field (MHz) |
| --- | --- | --- | --- |
| Cl1 | ³⁵Cl | -18.21 ± 0.54 | 9.33 |
| Cl2 | ³⁵Cl | -12.92 ± 0.88 | 6.94 |
| Cl3 | ³⁵Cl | -12.33 ± 0.72 | 6.18 |
| Cl4 | ³⁵Cl | -14.33 ± 0.59 | 7.58 |
| Cl5 | ³⁵Cl | -10.99 ± 0.79 | 5.51 |
| Cl6 | ³⁵Cl | -15.96 ± 0.20 | 8.05 |
| Cl7 | ³⁵Cl | -12.71 ± 0.85 | 7.04 |
| Cl8 | ³⁵Cl | -13.57 ± 0.56 | 6.80 |
| Cl9 | ³⁵Cl | -17.86 ± 0.65 | 9.88 |
| Cl10 | ³⁵Cl | -16.44 ± 0.33 | 8.73 |
| Cl11 | ³⁵Cl | -17.18 ± 0.39 | 8.75 |
| Cl12 | ³⁵Cl | -13.23 ± 0.61 | 6.65 |
| Cl13 | ³⁵Cl | -13.04 ± 0.85 | 7.22 |
| Cl14 | ³⁵Cl | -12.09 ± 0.92 | 6.50 |
| Cl15 | ³⁵Cl | -17.08 ± 0.40 | 9.14 |
| Cl16 | ³⁵Cl | -17.65 ± 0.42 | 8.84 |
| Cl17 | ³⁵Cl | -12.50 ± 0.79 | 6.48 |
| Cl18 | ³⁵Cl | -11.57 ± 0.80 | 5.80 |
| Cl19 | ³⁵Cl | -11.81 ± 0.75 | 6.00 |
| Cl20 | ³⁵Cl | -16.16 ± 0.28 | 8.71 |
| Cl21 | ³⁵Cl | -12.60 ± 0.69 | 6.47 |
| Cl22 | ³⁵Cl | -12.21 ± 0.69 | 6.11 |
| Cl23 | ³⁵Cl | -13.67 ± 0.60 | 6.86 |
| Cl24 | ³⁵Cl | +23.50 ± 1.00 | 11.92 |
| Cl25 | ³⁵Cl | -16.08 ± 0.43 | 9.16 |
| Cl26 | ³⁵Cl | -10.69 ± 0.78 | 5.37 |
| Cl27 | ³⁵Cl | -11.25 ± 0.81 | 5.74 |
| Cl28 | ³⁵Cl | +23.32 ± 0.92 | 11.88 |
| Nb1 | ⁹³Nb | +12.78 ± 0.64 | 1.49, 1.07, 1.45, 2.05 |
| Nb2 | ⁹³Nb | +80.0 ± 0.1 | 6.7, 6.2, 9.6, 13.1 |
| Nb3 | ⁹³Nb | +67.5 ± 0.3 | 6.1, 5.2, 8.0, 11.0 |
| Nb4 | ⁹³Nb | -10.23 ± 0.40 | 1.17, 0.85, 1.17, 1.64 |
| Nb5 | ⁹³Nb | +31.8 ± 0.7 | 2.5, 2.5, 3.9, 5.2 |

## NbCl5, a competing phase

Within 0.02 Å its space group is C2/m, and its cell of 36 atoms has these vectors in Å, which fix x, y and z: a₁ = (-0.0517, 0.0000, 5.8012); a₂ = (9.1075, -8.8523, -0.0009); a₃ = (9.1075, 8.8523, -0.0009). Each atom's number in VASP's tables for this cell (a supercell has its own), its site and its fractional coordinates are:

```
  1 Cl1   0.74970 0.66246 0.46616
  2 Cl1   0.25030 0.53384 0.33754
  3 Cl1   0.25030 0.33754 0.53384
  4 Cl1   0.74970 0.46616 0.66247
  5 Cl2   0.22935 0.80323 0.41790
  6 Cl2   0.77065 0.58210 0.19677
  7 Cl3   0.25428 0.75085 0.13648
  8 Cl3   0.74572 0.86352 0.24915
  9 Cl3   0.74572 0.24915 0.86352
 10 Cl3   0.25428 0.13648 0.75085
 11 Cl4   0.72970 0.79972 0.99542
 12 Cl4   0.27030 0.00458 0.20028
 13 Cl4   0.27030 0.20028 0.00458
 14 Cl4   0.72970 0.99542 0.79972
 15 Cl5   0.27125 0.94736 0.94736
 16 Cl5   0.72875 0.05264 0.05264
 17 Cl6   0.75963 0.71920 0.71920
 18 Cl6   0.24037 0.28080 0.28080
 19 Cl7   0.74195 0.53050 0.91578
 20 Cl7   0.25805 0.08422 0.46950
 21 Cl7   0.25805 0.46950 0.08422
 22 Cl7   0.74195 0.91578 0.53050
 23 Cl8   0.22066 0.67148 0.86697
 24 Cl8   0.77934 0.13303 0.32852
 25 Cl8   0.77934 0.32852 0.13303
 26 Cl8   0.22066 0.86697 0.67148
 27 Cl9   0.21019 0.61394 0.61394
 28 Cl9   0.78981 0.38606 0.38606
 29 Cl2   0.22935 0.41790 0.80323
 30 Cl2   0.77065 0.19677 0.58210
 31 Nb1   0.98545 0.77827 0.55523
 32 Nb1   0.01455 0.44477 0.22173
 33 Nb1   0.01455 0.22173 0.44477
 34 Nb1   0.98545 0.55523 0.77827
 35 Nb2   0.50000 0.11144 0.88856
 36 Nb2   0.50000 0.88856 0.11144
```

| Site | Atoms in the cell | Neighbours (within 1.2 times either atom's nearest, as they are or scaled by covalent radii, with no atom but hydrogen between; a cation among anions lists only those) |
| --- | --- | --- |
| Cl1 | 4 | 1 Nb at 2.32 Å |
| Cl2 | 4 | 1 Nb at 2.27 Å |
| Cl3 | 4 | 1 Nb at 2.27 Å |
| Cl4 | 4 | 1 Nb at 2.32 Å |
| Cl5 | 2 | 2 Nb at 2.56 Å |
| Cl6 | 2 | 2 Nb at 2.56 Å |
| Cl7 | 4 | 1 Nb at 2.27 Å |
| Cl8 | 4 | 1 Nb at 2.32 Å |
| Cl9 | 2 | 2 Nb at 2.56 Å |
| Nb1 | 4 | 6 Cl at 2.27–2.56 Å |
| Nb2 | 2 | 6 Cl at 2.27–2.56 Å |

The main run is in r²SCAN, on a 4×2×2 mesh of k-points. Its settings, its last cycles and its gradients are:

```
ENCUT = 600
LASPH = True
EDIFF = 7.2e-06
ISMEAR = 0
SIGMA = 0.03
METAGGA = R2SCAN
LEFG = True

       N       E                     dE             d eps       ncg     rms          rms(c)
DAV:   8    -0.392192588474E+03    0.15254E-04   -0.95923E-04  3840   0.677E-02    0.392E-02
DAV:   9    -0.392192591936E+03   -0.34615E-05   -0.72604E-05  3144   0.287E-02    0.481E-02
DAV:  10    -0.392192590141E+03    0.17948E-05   -0.46332E-06  1920   0.793E-03
   1 F= -.39219259E+03 E0= -.39219259E+03  d E =-.636630E-38

Electric field gradients (V/A^2)
---------------------------------------------------------------------
 ion       V_xx      V_yy      V_zz      V_xy      V_xz      V_yz
---------------------------------------------------------------------
   1      30.110   -32.616     2.506    11.850    44.389     8.211
   2      30.110   -32.616     2.506   -11.850    44.389    -8.211
   3      30.110   -32.616     2.506    11.850    44.389     8.211
   4      30.110   -32.616     2.506   -11.850    44.389    -8.211
   5     -29.665    34.393    -4.728    21.723   -36.555   -28.507
   6     -29.665    34.393    -4.728   -21.723   -36.555    28.507
   7     -30.349    34.318    -3.970   -21.071    35.801   -28.399
   8     -30.349    34.318    -3.970    21.071    35.801    28.399
   9     -30.349    34.318    -3.970   -21.071    35.801   -28.399
  10     -30.349    34.318    -3.970    21.071    35.801    28.399
  11      31.550   -32.807     1.256   -11.716   -43.554     8.712
  12      31.550   -32.807     1.256    11.716   -43.554    -8.712
  13      31.550   -32.807     1.256   -11.716   -43.554     8.712
  14      31.550   -32.807     1.256    11.716   -43.554    -8.712
  15     -65.773    78.225   -12.452    -0.000    76.791     0.000
  16     -65.773    78.225   -12.452    -0.000    76.791    -0.000
  17     -63.569    78.749   -15.180     0.000   -77.588    -0.000
  18     -63.569    78.749   -15.180     0.000   -77.588    -0.000
  19     -29.363    34.699    -5.335    21.643   -36.703   -28.522
  20     -29.363    34.699    -5.335   -21.643   -36.703    28.522
  21     -29.363    34.699    -5.335    21.643   -36.703   -28.522
  22     -29.363    34.699    -5.335   -21.643   -36.703    28.522
  23      30.035   -32.852     2.817    11.784    44.258     8.508
  24      30.035   -32.852     2.817   -11.784    44.258    -8.508
  25      30.035   -32.852     2.817    11.784    44.258     8.508
  26      30.035   -32.852     2.817   -11.784    44.258    -8.508
  27     -62.607    78.633   -16.027     0.000   -77.624    -0.000
  28     -62.607    78.633   -16.027     0.000   -77.624    -0.000
  29     -29.665    34.393    -4.728   -21.723   -36.555    28.507
  30     -29.665    34.393    -4.728    21.723   -36.555   -28.507
  31     -50.967    66.441   -15.474    -0.176   -58.004    -0.217
  32     -50.967    66.441   -15.474     0.176   -58.004     0.217
  33     -50.967    66.441   -15.474    -0.176   -58.004    -0.217
  34     -50.967    66.441   -15.474     0.176   -58.004     0.217
  35     -53.389    65.476   -12.087     0.000    57.776    -0.000
  36     -53.389    65.476   -12.087     0.000    57.776    -0.000
```

For an error bar it is repeated in LAK, on a 4×2×2 mesh of k-points. Its settings, its last cycles and its gradients are:

```
ENCUT = 600
LASPH = True
EDIFF = 7.2e-06
ISMEAR = 0
SIGMA = 0.03
METAGGA = LAK
LEFG = True

       N       E                     dE             d eps       ncg     rms          rms(c)
DAV:   9     0.474603784769E+02    0.21366E-04   -0.19756E-04  3832   0.426E-02    0.373E-02
DAV:  10     0.474603913510E+02    0.12874E-04   -0.17917E-05  2528   0.154E-02    0.217E-02
DAV:  11     0.474603942569E+02    0.29059E-05   -0.52921E-06  1920   0.117E-02
   1 F= 0.47460394E+02 E0= 0.47460394E+02  d E =-.180591E-21

Electric field gradients (V/A^2)
---------------------------------------------------------------------
 ion       V_xx      V_yy      V_zz      V_xy      V_xz      V_yz
---------------------------------------------------------------------
   1      31.687   -34.266     2.579    11.210    46.810     7.657
   2      31.687   -34.266     2.579   -11.210    46.810    -7.657
   3      31.687   -34.266     2.579    11.210    46.810     7.657
   4      31.687   -34.266     2.579   -11.210    46.810    -7.657
   5     -29.653    33.879    -4.226    23.943   -37.828   -31.681
   6     -29.653    33.879    -4.226   -23.943   -37.828    31.681
   7     -30.461    33.723    -3.262   -23.270    36.987   -31.463
   8     -30.461    33.723    -3.262    23.270    36.987    31.463
   9     -30.461    33.723    -3.262   -23.270    36.987   -31.463
  10     -30.461    33.723    -3.262    23.270    36.987    31.463
  11      33.228   -34.484     1.257   -11.053   -45.727     8.132
  12      33.228   -34.484     1.257    11.053   -45.727    -8.132
  13      33.228   -34.484     1.257   -11.053   -45.727     8.132
  14      33.228   -34.484     1.257    11.053   -45.727    -8.132
  15     -62.920    74.799   -11.880     0.000    73.971     0.000
  16     -62.920    74.799   -11.880     0.000    73.971    -0.000
  17     -60.815    75.291   -14.477     0.000   -74.754    -0.000
  18     -60.815    75.291   -14.477     0.000   -74.754    -0.000
  19     -29.409    34.085    -4.676    23.912   -37.953   -31.765
  20     -29.409    34.085    -4.676   -23.912   -37.953    31.765
  21     -29.409    34.085    -4.676    23.912   -37.953   -31.765
  22     -29.409    34.085    -4.676   -23.912   -37.953    31.765
  23      31.612   -34.592     2.980    11.143    46.502     7.910
  24      31.612   -34.592     2.980   -11.143    46.502    -7.910
  25      31.612   -34.592     2.980    11.143    46.502     7.910
  26      31.612   -34.592     2.980   -11.143    46.502    -7.910
  27     -59.917    75.174   -15.257    -0.000   -74.816    -0.000
  28     -59.917    75.174   -15.257    -0.000   -74.816    -0.000
  29     -29.653    33.879    -4.226   -23.943   -37.828    31.681
  30     -29.653    33.879    -4.226    23.943   -37.828   -31.681
  31     -50.170    64.445   -14.275    -0.135   -58.470    -0.215
  32     -50.170    64.445   -14.275     0.135   -58.470     0.215
  33     -50.170    64.445   -14.275    -0.135   -58.470    -0.215
  34     -50.170    64.445   -14.275     0.135   -58.470     0.215
  35     -52.631    63.488   -10.857     0.000    58.255    -0.000
  36     -52.631    63.488   -10.857     0.000    58.255    -0.000
```

At Nb2, atom 35 of the table, the tensor's principal values are 28.62, 65.48 and -94.09 V/Å². As 1 V/Å² is 10²⁰ V/m², Vzz = -9.409×10²¹ V/m², and η = |2.862 − (6.548)|/9.409 = 0.39. Its coupling is C_Q = eQVzz/h = 0.02418 × (-320) × (-9.409) = 72.806 MHz.

| Site | Atoms | Vzz (10²¹ V/m²) | η |
| --- | --- | --- | --- |
| Cl1 | 4 | +6.492 ± 0.303 | 0.07 ± 0.01 |
| Cl2 | 4 | +6.432 ± 0.418 | 0.74 ± 0.08 |
| Cl3 | 4 | +6.363 ± 0.403 | 0.74 ± 0.08 |
| Cl4 | 4 | +6.470 ± 0.283 | 0.08 ± 0.01 |
| Cl5 | 2 | -12.040 ± 0.475 | 0.30 ± 0.01 |
| Cl6 | 2 | -12.065 ± 0.474 | 0.31 ± 0.01 |
| Cl7 | 4 | +6.441 ± 0.422 | 0.74 ± 0.08 |
| Cl8 | 4 | +6.489 ± 0.289 | 0.08 ± <0.01 |
| Cl9 | 2 | -12.036 ± 0.470 | 0.31 ± 0.01 |
| Nb1 | 4 | -9.388 ± 0.049 | 0.42 ± 0.04 |
| Nb2 | 2 | -9.409 ± 0.046 | 0.39 ± 0.04 |

| Site | Nucleus | C_Q (MHz) | Lines with no applied or hyperfine field (MHz) |
| --- | --- | --- | --- |
| Cl1 | ³⁵Cl | -12.83 ± 0.60 | 6.42 |
| Cl2 | ³⁵Cl | -12.71 ± 0.83 | 6.90 |
| Cl3 | ³⁵Cl | -12.57 ± 0.80 | 6.83 |
| Cl4 | ³⁵Cl | -12.78 ± 0.56 | 6.40 |
| Cl5 | ³⁵Cl | +23.78 ± 0.94 | 12.07 |
| Cl6 | ³⁵Cl | +23.83 ± 0.94 | 12.10 |
| Cl7 | ³⁵Cl | -12.72 ± 0.83 | 6.92 |
| Cl8 | ³⁵Cl | -12.82 ± 0.57 | 6.42 |
| Cl9 | ³⁵Cl | +23.78 ± 0.93 | 12.07 |
| Nb1 | ⁹³Nb | +72.6 ± 0.4 | 5.9, 5.6, 8.8, 11.9 |
| Nb2 | ⁹³Nb | +72.8 ± 0.4 | 5.7, 5.6, 8.8, 12.0 |

## AgCl, a competing phase

Within 0.02 Å its space group is Fm-3m, and its cell of 2 atoms has these vectors in Å, which fix x, y and z: a₁ = (0.0000, 2.7515, 2.7515); a₂ = (2.7515, 0.0000, 2.7515); a₃ = (2.7515, 2.7515, 0.0000). Each atom's number in VASP's tables for this cell (a supercell has its own), its site and its fractional coordinates are:

```
  1 Cl1   0.00000 0.00000 0.00000
  2 Ag1   0.50000 0.50000 0.50000
```

| Site | Atoms in the cell | Neighbours (within 1.2 times either atom's nearest, as they are or scaled by covalent radii, with no atom but hydrogen between; a cation among anions lists only those) |
| --- | --- | --- |
| Cl1 | 1 | 6 Ag at 2.75 Å |
| Ag1 | 1 | 6 Cl at 2.75 Å |

The main run is in r²SCAN, on a 7×7×7 mesh of k-points. Its settings, its last cycles and its gradients are:

```
ENCUT = 600
LASPH = True
EDIFF = 4e-07
ISMEAR = 0
SIGMA = 0.03
METAGGA = R2SCAN
LEFG = True

       N       E                     dE             d eps       ncg     rms          rms(c)
DAV:   6    -0.265770903294E+02   -0.37844E-05   -0.62251E-06  2080   0.193E-02    0.817E-03
DAV:   7    -0.265770920667E+02   -0.17372E-05   -0.99772E-07  1760   0.676E-03    0.119E-03
DAV:   8    -0.265770921416E+02   -0.74905E-07   -0.10991E-07  1248   0.304E-03
   1 F= -.26577092E+02 E0= -.26577092E+02  d E =-.134324E-19

Electric field gradients (V/A^2)
---------------------------------------------------------------------
 ion       V_xx      V_yy      V_zz      V_xy      V_xz      V_yz
---------------------------------------------------------------------
   1      -0.000    -0.000     0.000     0.001     0.001     0.001
   2      -0.000    -0.000     0.000     0.004     0.004     0.004
```

For an error bar it is repeated in LAK, on a 7×7×7 mesh of k-points. Its settings, its last cycles and its gradients are:

```
ENCUT = 600
LASPH = True
EDIFF = 4e-07
ISMEAR = 0
SIGMA = 0.03
METAGGA = LAK
LEFG = True

       N       E                     dE             d eps       ncg     rms          rms(c)
DAV:   6     0.282025089493E+02   -0.34443E-05   -0.52231E-05  1760   0.936E-02    0.733E-03
DAV:   7     0.282025070350E+02   -0.19143E-05   -0.61651E-06  1904   0.137E-02    0.283E-03
DAV:   8     0.282025068972E+02   -0.13780E-06   -0.61375E-07  1712   0.102E-02
   1 F= 0.28202507E+02 E0= 0.28202507E+02  d E =-.373074E-38

Electric field gradients (V/A^2)
---------------------------------------------------------------------
 ion       V_xx      V_yy      V_zz      V_xy      V_xz      V_yz
---------------------------------------------------------------------
   1      -0.000    -0.000     0.000     0.001     0.001     0.001
   2      -0.000    -0.000     0.000     0.005     0.005     0.005
```

Every gradient is under 0.005×10²¹ V/m², which is the numerical noise.

| Site | Atoms | Vzz (10²¹ V/m²) | η |
| --- | --- | --- | --- |
| Cl1 | 1 | +0.000 ± <0.001 | none |
| Ag1 | 1 | +0.001 ± <0.001 | none |

## Pictures

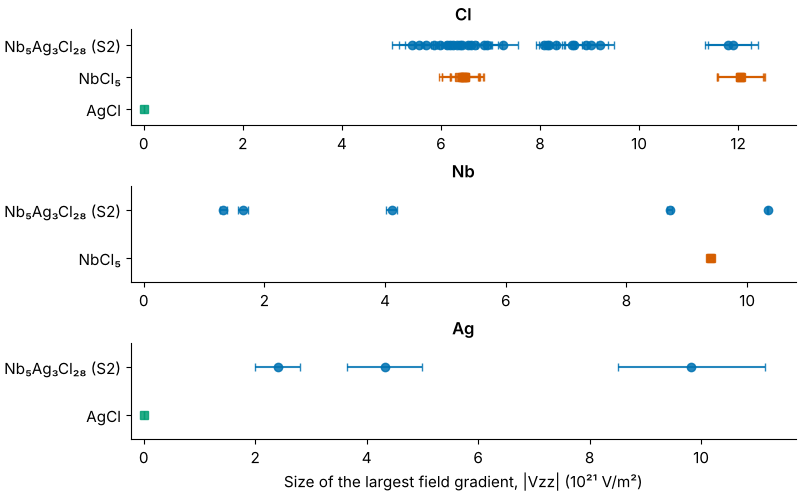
The size of the largest principal field gradient, |Vzz|, at each site of Nb5Ag3Cl28 (S2), as circles, and of its competing phases, as squares, in VASP's r²SCAN. A bar is the change to LAK. Each element has its own scale.

## Wall times

Each is the whole time from the start to the converged result. Like runs can differ several times over from one machine to another.

```
VASP, r²SCAN, field gradients, Nb5Ag3Cl28 (S2), 36 atoms, 600 eV, 4×2×2 k-points: 17.1 min on 16 virtual CPU cores (AMD EPYC)
VASP, LAK, field gradients, Nb5Ag3Cl28 (S2), 36 atoms, 600 eV, 4×2×2 k-points: 14.7 min on 16 virtual CPU cores (AMD EPYC)
VASP, r²SCAN, field gradients, NbCl5, 36 atoms, 600 eV, 4×2×2 k-points: 8.6 min on 16 virtual CPU cores (AMD EPYC)
VASP, LAK, field gradients, NbCl5, 36 atoms, 600 eV, 4×2×2 k-points: 10.1 min on 16 virtual CPU cores (AMD EPYC)
VASP, r²SCAN, field gradients, AgCl, 2 atoms, 600 eV, 7×7×7 k-points: 0.33 min on 16 virtual CPU cores (Intel(R) Xeon(R) Processor @ 2.80GHz)
VASP, LAK, field gradients, AgCl, 2 atoms, 600 eV, 7×7×7 k-points: 0.33 min on 16 virtual CPU cores (AMD EPYC)
```

## Warnings and later runs

These are from the report's output for this calculation, and apply here too.

Warning: VASP freezes the atoms' inner shells, so their response is missing from its field gradients, and from their ±. In tests with a second program, our DFT code, freezing them usually left the gradients too small at Ag, often by more than such a ±. Any quadrupole coupling, splitting or resonance there would share that error.

Further known sources of error: the PAW files or their frozen cores.
